# The orderings of Eu3LuMg on framework F3

Eu3LuMg is treated as an alloy, with no charges. This lists ways in which its elements can be arranged on one framework, each relaxed, atoms and cell together. These energies come from a learned interatomic potential, not from DFT, and are for static structures at zero pressure.

Framework F3 was taken from state S6. In its cell of 60 atoms, Mg and Lu share sites, which gives 2704156 arrangements. With the shared sites taken as alike it has space group Ama2, and 4 symmetry operations map the cell on itself. 1013 distinct ones were relaxed. A lattice cluster expansion proposed most of them, by importance sampling, but every energy is the potential's own.

The mean cell, in Å and degrees: a 7.896, b 7.893, c 35.374, α 86.7, β 93.3, γ 91.4
Its other atoms, in fractional coordinates:
Eu 0.268 0.980 0.076
Eu 0.429 0.822 0.714
Eu 0.199 0.052 0.795
Eu 0.159 0.091 0.633
Eu 0.237 0.010 0.955
Eu 0.395 0.853 0.552
Eu 0.469 0.781 0.876
Eu 0.316 0.934 0.236
Eu 0.540 0.710 0.156
Eu 0.770 0.980 0.076
Eu 0.429 0.321 0.714
Eu 0.699 0.051 0.795
Eu 0.658 0.092 0.633
Eu 0.740 0.010 0.955
Eu 0.382 0.369 0.553
Eu 0.469 0.281 0.876
Eu 0.802 0.948 0.236
Eu 0.538 0.212 0.155
Eu 0.770 0.483 0.076
Eu 0.929 0.321 0.714
Eu 0.698 0.551 0.795
Eu 0.659 0.591 0.633
Eu 0.740 0.513 0.955
Eu 0.897 0.356 0.553
Eu 0.969 0.281 0.876
Eu 0.816 0.434 0.236
Eu 0.039 0.210 0.156
Eu 0.268 0.482 0.076
Eu 0.929 0.822 0.714
Eu 0.199 0.551 0.795
Eu 0.158 0.593 0.633
Eu 0.238 0.513 0.955
Eu 0.882 0.868 0.553
Eu 0.969 0.781 0.875
Eu 0.301 0.448 0.235
Eu 0.038 0.712 0.156
The shared sites:
1 0.504 0.746 0.016
2 0.146 0.103 0.489
3 0.392 0.858 0.443
4 0.366 0.882 0.346
5 0.132 0.120 0.394
6 0.599 0.651 0.299
7 0.504 0.246 0.016
8 0.600 0.153 0.490
9 0.830 0.919 0.442
10 0.806 0.945 0.345
11 0.565 0.184 0.394
12 0.548 0.201 0.299
13 0.004 0.246 0.016
14 0.649 0.602 0.489
15 0.892 0.358 0.442
16 0.867 0.383 0.345
17 0.629 0.618 0.394
18 0.100 0.151 0.299
19 0.004 0.746 0.016
20 0.097 0.652 0.489
21 0.330 0.420 0.443
22 0.305 0.446 0.346
23 0.066 0.683 0.394
24 0.050 0.700 0.299

Each line gives the elements on the shared sites in that order, the space group before relaxing if it isn't P1, the number of arrangements that symmetry makes the same as this one, the relaxed volume in Å³/atom, and the energy in meV per atom above the lowest state of Eu3LuMg that the search found. These are the 100 lowest of the 1013, in no order.

Lu Mg Lu Lu Mg Mg Mg Mg Lu Lu Lu Mg Mg Mg Lu Lu Lu Mg Mg Mg Lu Lu Lu Mg, Cm, ×2, 36.91, +10.5
Mg Mg Lu Lu Mg Mg Mg Lu Lu Lu Lu Mg Mg Mg Lu Lu Lu Mg Mg Mg Lu Lu Lu Mg, ×4, 36.98, +6.0
Mg Mg Lu Mg Lu Mg Mg Mg Lu Lu Lu Mg Mg Mg Lu Lu Lu Mg Mg Mg Lu Lu Lu Lu, ×4, 37.10, +8.8
Mg Mg Lu Lu Lu Mg Mg Lu Lu Lu Mg Mg Mg Mg Lu Lu Mg Mg Mg Lu Lu Lu Lu Mg, ×4, 36.82, +10.6
Mg Lu Lu Mg Lu Mg Mg Mg Lu Lu Lu Mg Mg Mg Lu Lu Mg Mg Mg Lu Lu Lu Lu Mg, ×4, 36.97, +10.1
Mg Mg Lu Lu Lu Mg Lu Mg Lu Lu Lu Mg Mg Mg Lu Lu Lu Mg Mg Mg Lu Lu Mg Mg, Cm, ×2, 36.90, +10.5
Mg Mg Lu Lu Mg Mg Mg Mg Lu Lu Lu Lu Mg Mg Mg Lu Lu Lu Mg Mg Lu Lu Lu Mg, ×4, 36.99, +12.3
Mg Mg Lu Lu Lu Mg Mg Mg Lu Lu Lu Lu Mg Mg Lu Lu Lu Mg Mg Mg Lu Lu Mg Mg, Cm, ×2, 36.97, +4.8
Mg Mg Lu Lu Lu Mg Mg Mg Mg Mg Lu Mg Mg Mg Lu Lu Lu Lu Mg Mg Lu Lu Lu Lu, ×4, 37.05, +11.7
Mg Mg Lu Mg Lu Mg Mg Lu Lu Lu Lu Mg Mg Lu Lu Lu Lu Mg Mg Mg Lu Lu Mg Mg, ×4, 36.95, +10.0
Mg Lu Lu Lu Mg Mg Mg Mg Lu Lu Lu Mg Mg Mg Lu Lu Lu Mg Mg Lu Lu Mg Lu Mg, ×4, 36.98, +11.9
Mg Mg Lu Lu Mg Mg Mg Mg Lu Lu Lu Mg Mg Mg Lu Lu Lu Lu Mg Mg Lu Lu Lu Mg, Cm, ×2, 36.99, +7.3
Mg Mg Lu Lu Lu Mg Mg Lu Lu Lu Mg Mg Mg Lu Lu Mg Lu Mg Mg Mg Lu Lu Lu Mg, ×4, 36.99, +12.0
Mg Mg Lu Lu Lu Mg Mg Mg Lu Lu Lu Mg Mg Mg Lu Lu Lu Mg Mg Mg Mg Lu Lu Lu, Cm, ×2, 37.13, +7.9
Mg Mg Mg Lu Lu Mg Mg Mg Lu Lu Lu Lu Mg Mg Lu Lu Lu Mg Mg Mg Lu Lu Lu Mg, ×4, 37.13, +8.3
Mg Mg Mg Lu Lu Mg Mg Mg Lu Lu Lu Lu Mg Mg Lu Lu Lu Lu Mg Mg Mg Lu Lu Mg, ×4, 37.05, +10.6
Mg Mg Lu Lu Lu Lu Mg Mg Lu Lu Lu Mg Mg Mg Lu Lu Lu Mg Mg Mg Lu Mg Lu Mg, ×4, 37.09, +8.8
Mg Mg Mg Lu Mg Lu Mg Mg Lu Lu Lu Mg Mg Mg Lu Lu Lu Mg Mg Mg Lu Lu Lu Lu, ×4, 36.97, +10.1
Mg Mg Lu Lu Mg Lu Mg Mg Lu Lu Lu Mg Mg Mg Lu Mg Lu Mg Mg Mg Lu Lu Lu Lu, ×4, 36.93, +10.3
Mg Mg Lu Lu Lu Mg Mg Mg Lu Lu Lu Lu Mg Mg Lu Lu Lu Mg Mg Mg Lu Mg Lu Mg, Cm, ×2, 37.10, +7.8
Mg Mg Lu Lu Lu Mg Mg Mg Lu Mg Mg Mg Mg Lu Lu Lu Lu Mg Mg Lu Lu Lu Lu Mg, ×4, 36.95, +10.1
Mg Mg Lu Lu Lu Mg Mg Mg Mg Lu Lu Mg Mg Mg Lu Lu Lu Mg Mg Mg Lu Lu Lu Lu, Cm, ×2, 37.13, +8.1
Mg Mg Lu Lu Lu Mg Mg Mg Lu Lu Lu Lu Mg Mg Lu Lu Lu Lu Mg Mg Mg Lu Mg Mg, ×4, 36.95, +10.1
Mg Lu Lu Lu Mg Mg Mg Mg Lu Lu Lu Mg Mg Mg Lu Lu Lu Mg Mg Lu Lu Lu Mg Mg, ×4, 36.83, +10.2
Mg Mg Lu Lu Mg Mg Mg Mg Lu Lu Lu Mg Mg Lu Lu Lu Lu Mg Mg Mg Lu Lu Lu Mg, Cm, ×2, 36.97, +4.8
Mg Mg Lu Lu Lu Lu Mg Mg Lu Lu Lu Mg Mg Mg Lu Lu Mg Lu Mg Mg Lu Lu Mg Mg, ×4, 36.83, +10.7
Mg Mg Mg Lu Lu Lu Mg Mg Lu Lu Lu Mg Mg Mg Lu Lu Lu Mg Mg Mg Lu Lu Mg Lu, ×4, 36.99, +11.9
Mg Mg Lu Lu Lu Mg Mg Mg Lu Lu Lu Lu Mg Mg Lu Lu Mg Lu Mg Mg Lu Lu Mg Mg, ×4, 36.80, +6.1
Mg Lu Lu Lu Lu Mg Mg Mg Lu Lu Lu Mg Mg Mg Lu Mg Lu Mg Mg Lu Lu Mg Lu Mg, ×4, 37.02, +10.4
Mg Mg Lu Lu Lu Mg Mg Lu Lu Lu Lu Mg Mg Lu Mg Lu Lu Mg Mg Mg Lu Lu Mg Mg, ×4, 36.93, +10.5
Mg Mg Mg Lu Lu Mg Mg Mg Lu Lu Lu Mg Mg Mg Lu Lu Lu Lu Mg Mg Lu Lu Lu Mg, Cm, ×2, 37.11, +8.1
Mg Mg Lu Lu Mg Mg Mg Mg Lu Lu Mg Mg Mg Mg Lu Lu Lu Mg Mg Lu Lu Lu Lu Lu, ×4, 36.82, +8.8
Mg Mg Lu Mg Mg Mg Mg Lu Lu Lu Lu Mg Mg Lu Lu Lu Lu Mg Mg Mg Lu Lu Lu Mg, ×4, 36.95, +10.1
Mg Lu Lu Lu Lu Mg Mg Mg Lu Lu Mg Mg Mg Mg Lu Lu Mg Mg Mg Mg Lu Lu Lu Lu, ×4, 36.82, +8.5
Mg Lu Lu Lu Lu Mg Mg Mg Lu Lu Lu Mg Mg Mg Lu Lu Lu Mg Mg Lu Lu Mg Mg Mg, ×4, 36.99, +12.3
Mg Mg Lu Lu Mg Mg Mg Lu Lu Lu Mg Mg Mg Lu Lu Lu Lu Mg Mg Mg Lu Lu Lu Mg, ×4, 36.82, +8.0
Mg Mg Lu Lu Lu Mg Mg Mg Lu Lu Lu Mg Mg Mg Lu Lu Mg Mg Mg Mg Lu Lu Lu Lu, ×4, 36.99, +6.0
Mg Mg Lu Lu Lu Mg Mg Mg Lu Mg Lu Mg Mg Mg Lu Lu Lu Mg Mg Lu Lu Lu Lu Mg, Cm, ×2, 37.12, +8.1
Mg Mg Lu Lu Lu Lu Mg Mg Lu Lu Mg Mg Mg Mg Lu Lu Lu Mg Mg Mg Mg Lu Lu Lu, ×4, 36.96, +10.1
Mg Mg Lu Lu Lu Mg Mg Mg Lu Lu Lu Mg Mg Mg Mg Lu Lu Lu Mg Mg Mg Lu Lu Lu, ×4, 37.03, +10.4
Mg Lu Lu Lu Lu Mg Mg Mg Lu Lu Lu Mg Mg Mg Lu Lu Lu Mg Mg Mg Lu Lu Mg Mg, ×4, 36.99, +6.0
Mg Mg Lu Lu Mg Mg Mg Mg Lu Lu Mg Lu Mg Mg Lu Lu Lu Lu Mg Mg Lu Lu Lu Mg, ×4, 36.82, +10.2
Mg Mg Lu Lu Lu Lu Mg Mg Lu Lu Lu Mg Mg Mg Mg Lu Mg Mg Mg Mg Lu Lu Lu Lu, ×4, 36.99, +12.1
Mg Lu Lu Lu Lu Mg Mg Mg Lu Lu Lu Mg Mg Mg Lu Mg Lu Mg Mg Mg Lu Lu Lu Mg, Cm, ×2, 37.13, +7.9
Mg Lu Mg Lu Lu Mg Mg Mg Lu Lu Lu Mg Mg Mg Lu Lu Lu Mg Mg Mg Lu Lu Lu Mg, Cm, ×2, 37.10, +7.8
Mg Mg Mg Lu Mg Mg Mg Mg Lu Lu Lu Mg Mg Lu Lu Lu Lu Mg Mg Lu Lu Lu Lu Mg, ×4, 36.91, +11.8
Mg Mg Mg Lu Lu Mg Mg Lu Lu Lu Lu Mg Mg Mg Lu Lu Lu Mg Mg Mg Lu Lu Lu Mg, ×4, 37.09, +8.8
Mg Mg Lu Lu Lu Mg Mg Lu Lu Lu Lu Mg Mg Lu Lu Lu Mg Mg Mg Mg Lu Lu Mg Mg, ×4, 36.83, +8.0
Mg Mg Lu Lu Lu Mg Mg Mg Mg Lu Lu Mg Mg Mg Lu Lu Lu Mg Mg Lu Lu Lu Lu Mg, Cm, ×2, 37.10, +7.8
Mg Mg Lu Lu Mg Mg Mg Mg Lu Lu Lu Lu Mg Mg Lu Lu Lu Mg Mg Lu Lu Lu Mg Mg, ×4, 36.82, +10.7
Mg Mg Lu Lu Mg Lu Mg Mg Lu Lu Mg Lu Mg Mg Lu Lu Lu Mg Mg Mg Lu Lu Mg Lu, Cm, ×2, 36.41, +11.6
Mg Mg Lu Lu Lu Mg Mg Lu Lu Lu Lu Mg Mg Mg Lu Lu Lu Mg Mg Mg Lu Lu Mg Mg, Cm, ×2, 36.96, +4.8
Mg Mg Lu Lu Mg Lu Mg Mg Lu Lu Lu Mg Mg Mg Lu Mg Lu Mg Mg Lu Lu Lu Lu Mg, ×4, 36.97, +12.2
Lu Mg Lu Lu Lu Mg Mg Mg Lu Lu Lu Mg Mg Mg Lu Lu Lu Mg Mg Mg Lu Lu Mg Mg, ×4, 36.91, +10.5
Mg Mg Lu Lu Mg Mg Mg Mg Lu Lu Lu Mg Mg Lu Lu Lu Lu Mg Mg Lu Lu Mg Lu Mg, ×4, 36.95, +10.0
Mg Lu Lu Lu Lu Mg Mg Mg Lu Lu Lu Mg Mg Mg Lu Lu Lu Mg Mg Mg Lu Mg Lu Mg, ×4, 37.12, +8.2
Mg Mg Lu Lu Mg Mg Mg Lu Lu Lu Mg Mg Mg Lu Lu Lu Lu Mg Mg Lu Lu Lu Mg Mg, Cm, ×2, 36.39, +11.5
Mg Mg Lu Lu Mg Mg Mg Lu Lu Lu Lu Mg Mg Lu Lu Lu Lu Mg Mg Mg Mg Lu Lu Mg, ×4, 36.93, +10.5
Mg Mg Lu Lu Lu Lu Mg Mg Lu Lu Mg Mg Mg Mg Lu Mg Lu Mg Mg Lu Lu Lu Lu Mg, ×4, 36.97, +12.2
Mg Mg Lu Lu Mg Mg Mg Mg Lu Lu Mg Mg Mg Mg Lu Lu Lu Lu Mg Lu Lu Lu Lu Mg, ×4, 36.83, +10.5
Mg Mg Lu Lu Lu Mg Mg Mg Lu Lu Lu Mg Mg Mg Lu Lu Lu Mg Mg Mg Lu Lu Mg Lu, Cm, ×2, 36.98, +7.3
Mg Mg Lu Lu Lu Mg Mg Mg Mg Lu Lu Mg Mg Lu Lu Lu Lu Mg Mg Mg Lu Lu Lu Mg, ×4, 37.09, +8.8
Mg Mg Lu Lu Lu Mg Mg Mg Lu Lu Lu Mg Mg Mg Lu Lu Mg Lu Mg Mg Lu Lu Lu Mg, Cm, ×2, 36.97, +4.8
Mg Mg Lu Lu Mg Lu Mg Mg Lu Lu Lu Mg Mg Lu Lu Lu Lu Mg Mg Mg Lu Lu Mg Mg, ×4, 36.81, +8.8
Mg Mg Lu Lu Mg Lu Mg Mg Mg Lu Lu Mg Mg Mg Lu Lu Lu Mg Mg Mg Lu Lu Lu Lu, ×4, 36.97, +10.0
Mg Lu Lu Lu Lu Mg Mg Mg Lu Lu Lu Mg Mg Mg Mg Lu Lu Mg Mg Mg Lu Lu Lu Mg, Cm, ×2, 37.10, +9.4
Mg Mg Lu Lu Lu Mg Mg Mg Lu Lu Lu Mg Mg Mg Lu Lu Lu Mg Mg Mg Lu Mg Lu Lu, Cm, ×2, 37.11, +9.4
Mg Mg Lu Lu Lu Mg Lu Mg Lu Lu Mg Mg Mg Mg Lu Lu Lu Mg Mg Mg Lu Lu Lu Mg, Cm, ×2, 36.90, +10.5
Mg Mg Mg Lu Lu Mg Mg Mg Lu Lu Lu Mg Mg Mg Lu Lu Lu Lu Mg Mg Mg Lu Lu Lu, ×4, 37.03, +10.5
Mg Mg Lu Lu Lu Mg Mg Mg Lu Mg Lu Mg Mg Mg Lu Mg Lu Lu Mg Mg Lu Lu Lu Lu, ×4, 36.95, +12.3
Lu Mg Lu Lu Lu Mg Mg Mg Lu Lu Lu Mg Mg Mg Lu Lu Mg Mg Mg Mg Lu Lu Lu Mg, Cm, ×2, 36.90, +10.4
Mg Mg Lu Mg Lu Lu Mg Mg Lu Lu Lu Mg Mg Mg Lu Lu Lu Mg Mg Mg Lu Lu Lu Mg, Cm, ×2, 37.10, +9.4
Mg Lu Lu Lu Lu Mg Mg Mg Lu Mg Lu Mg Mg Mg Lu Lu Mg Lu Mg Mg Lu Lu Lu Mg, ×4, 36.95, +12.2
Mg Mg Lu Lu Lu Mg Mg Mg Lu Lu Lu Mg Mg Mg Mg Lu Lu Lu Mg Mg Lu Lu Lu Mg, Cm, ×2, 37.12, +7.9
Mg Mg Lu Lu Lu Mg Mg Mg Lu Mg Lu Mg Mg Lu Lu Mg Lu Mg Mg Lu Lu Lu Lu Mg, ×4, 37.03, +10.6
Mg Lu Lu Lu Mg Mg Mg Mg Lu Lu Mg Mg Mg Lu Lu Lu Mg Mg Mg Lu Lu Lu Lu Mg, Cm, ×2, 36.38, +11.5
Mg Mg Lu Lu Lu Mg Mg Mg Lu Lu Lu Mg Mg Lu Lu Mg Mg Mg Mg Lu Lu Lu Lu Mg, ×4, 36.97, +12.1
Mg Mg Lu Lu Mg Mg Mg Mg Lu Mg Lu Mg Mg Lu Lu Lu Lu Mg Mg Lu Lu Lu Lu Mg, ×4, 36.96, +10.0
Mg Mg Lu Lu Lu Mg Mg Lu Mg Lu Lu Mg Mg Mg Lu Lu Lu Mg Mg Mg Lu Lu Lu Mg, Cm, ×2, 37.11, +9.4
Mg Mg Lu Lu Mg Mg Mg Mg Lu Lu Mg Mg Mg Mg Lu Lu Lu Lu Mg Mg Lu Lu Lu Lu, ×4, 36.83, +8.0
Mg Lu Lu Lu Mg Lu Mg Mg Lu Lu Lu Mg Mg Mg Lu Lu Lu Mg Mg Mg Lu Lu Mg Mg, ×4, 36.83, +10.7
Mg Mg Lu Lu Lu Mg Mg Mg Lu Lu Lu Mg Mg Mg Lu Lu Lu Mg Mg Lu Lu Mg Lu Mg, Cm, ×2, 37.12, +7.9
Mg Mg Lu Mg Lu Mg Mg Mg Lu Lu Lu Mg Mg Mg Lu Lu Lu Lu Mg Mg Lu Lu Lu Mg, Cm, ×2, 37.10, +7.8
Mg Lu Lu Lu Lu Mg Mg Mg Lu Lu Mg Mg Mg Mg Lu Lu Lu Mg Mg Lu Lu Mg Lu Mg, ×4, 36.95, +10.1
Mg Mg Lu Lu Lu Mg Mg Mg Lu Lu Mg Mg Mg Mg Lu Lu Lu Lu Mg Mg Lu Lu Lu Mg, ×4, 36.99, +6.1
Mg Mg Lu Lu Mg Mg Mg Mg Lu Lu Mg Mg Mg Lu Lu Lu Lu Mg Mg Lu Lu Lu Lu Mg, ×4, 36.80, +6.1
Mg Lu Lu Mg Lu Mg Mg Mg Lu Lu Lu Mg Mg Mg Lu Lu Lu Mg Mg Mg Lu Lu Lu Mg, Cm, ×2, 37.12, +8.1
Mg Mg Lu Lu Lu Mg Mg Mg Lu Lu Lu Mg Mg Mg Lu Lu Mg Lu Mg Mg Lu Lu Mg Lu, ×4, 36.82, +8.0
Mg Mg Lu Lu Lu Mg Mg Mg Lu Lu Lu Mg Mg Mg Lu Lu Mg Mg Lu Mg Lu Lu Lu Mg, ×4, 36.90, +10.5
Mg Mg Lu Lu Lu Mg Mg Mg Lu Lu Lu Mg Mg Mg Lu Lu Lu Mg Mg Mg Lu Lu Lu Mg, Ama2, ×1, 37.11, +1.3
Mg Mg Lu Lu Lu Mg Mg Mg Lu Lu Lu Mg Mg Lu Lu Lu Mg Mg Mg Mg Lu Lu Lu Mg, Cm, ×2, 36.99, +7.3
Mg Lu Lu Lu Lu Mg Mg Mg Lu Mg Lu Mg Mg Mg Lu Mg Lu Mg Mg Lu Lu Lu Lu Mg, ×4, 37.03, +10.5
Mg Mg Lu Lu Lu Mg Mg Mg Mg Lu Lu Mg Mg Mg Lu Lu Lu Lu Mg Mg Lu Lu Lu Mg, ×4, 37.11, +8.2
Mg Mg Lu Lu Lu Mg Mg Lu Lu Lu Lu Mg Mg Lu Mg Lu Lu Mg Mg Mg Mg Lu Lu Mg, ×4, 36.96, +11.4
Mg Mg Lu Lu Mg Lu Mg Mg Lu Lu Mg Mg Mg Mg Lu Lu Lu Mg Mg Lu Lu Lu Lu Mg, ×4, 36.82, +8.5
Mg Mg Lu Lu Lu Lu Mg Mg Lu Lu Lu Lu Mg Mg Lu Mg Lu Mg Mg Mg Lu Mg Lu Mg, ×4, 36.96, +11.4
Mg Mg Lu Lu Lu Mg Mg Mg Lu Lu Lu Mg Mg Mg Lu Lu Mg Lu Mg Mg Lu Mg Lu Lu, ×4, 36.92, +11.3
Mg Lu Lu Lu Lu Lu Mg Mg Lu Lu Mg Mg Mg Mg Lu Lu Mg Mg Mg Mg Lu Lu Lu Mg, ×4, 36.82, +10.7
Mg Mg Lu Mg Lu Mg Mg Lu Lu Lu Lu Mg Mg Mg Lu Lu Lu Mg Mg Mg Lu Lu Lu Mg, ×4, 37.12, +8.2
Mg Mg Lu Lu Lu Mg Mg Lu Lu Lu Mg Mg Mg Mg Lu Lu Lu Mg Mg Mg Lu Lu Lu Mg, Cm, ×2, 36.99, +7.3

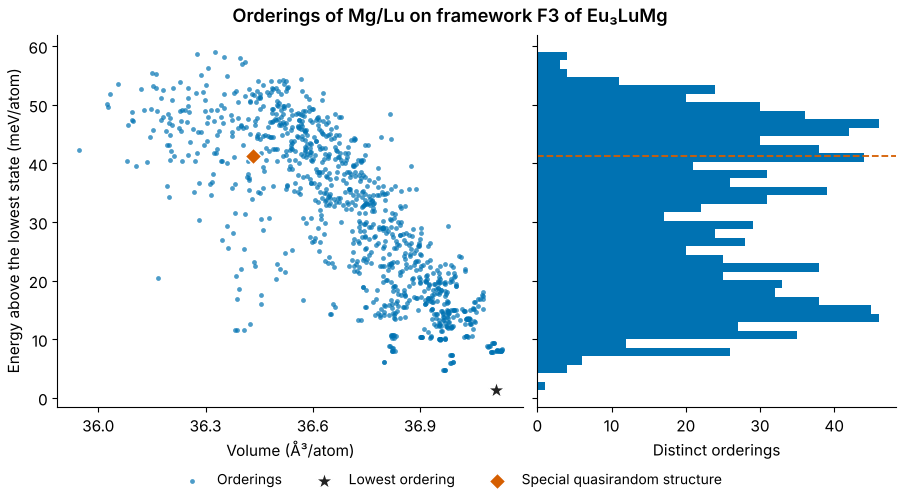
A sample of 1,013 orderings of Mg/Lu in the 60-atom cell of framework F3, weighted towards low energies, lies from +1.3 to +59.1 meV/atom once relaxed. The special quasirandom structure lies at +41.3.
